# The search for the structures of SrSn3PbTe9 (part 1 of 2)

The nominal charges in SrSn3PbTe9 are Sr +2, Sn +4, Pb +4 and Te -2. A search relaxed 40888 starts, in cells of up to 56 atoms, and found 3479 distinct states, numbered from the lowest. These energies come from a learned interatomic potential, not from DFT, and are for static structures at zero pressure. They are in meV per atom above the lowest state. A structure is given by its space group, its conventional cell in Å and degrees, and one atom of each site, with its Wyckoff position and fractional coordinates. Wave vectors and meshes refer to the primitive cell that was calculated, which isn't always the one printed. An atom's neighbours are those within 1.2 times the distance of its nearest, with each distance scaled by the two atoms' covalent radii, and any within the sum of those radii.

## The course of the search

Of the states, 280 lie within 5 meV/atom of the lowest, 382 within 10, 1621 within 25, 2060 within 50 and 2419 within 100. After the first search, 3 more lineages each began from starts of their own, and then all were merged. Before the merger the first search ended at +7.5 meV/atom, and the others at +0.1, +7.3 and +7.3. No start reached the lowest state directly: it came from changing or reordering another, so a lower state may well exist. Within 50 meV/atom of it, starts reached 2034 states, 1216 of them only once and 238 twice. By the Chao1 estimate about 3091 more in that range were missed.

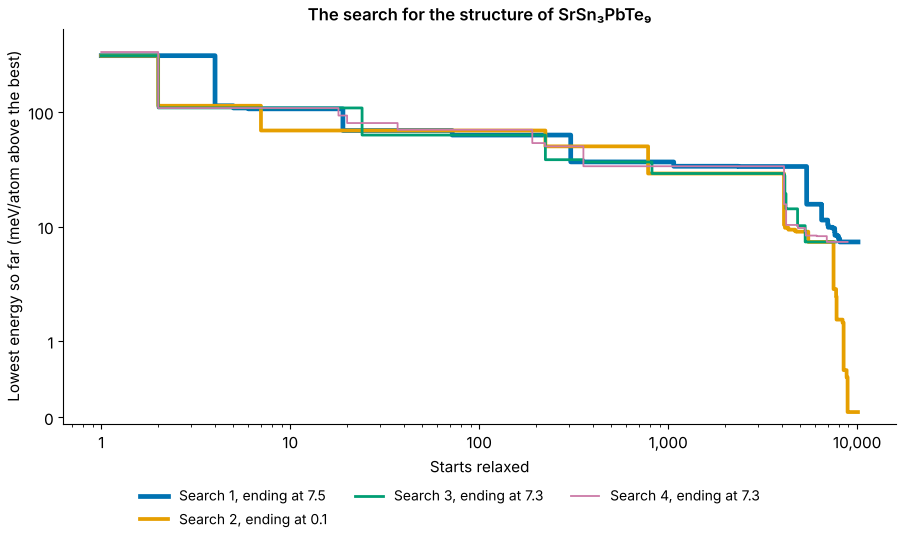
The lowest energy against the number of starts in 4 independent searches, which ended at 7.5, 0.1, 7.3 and 7.3 meV/atom above the lowest state. The curves use each state's final energy, so a curve can fall below the end that its search recorded. They were then merged, and 3,960 more starts, not shown, found nothing lower. The energy axis is linear up to 1 meV/atom and logarithmic above.

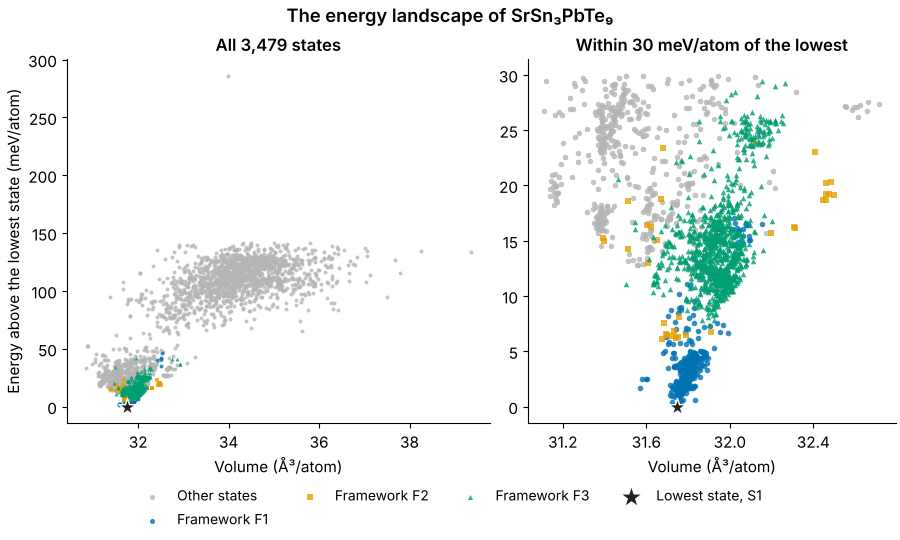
The energy and volume of the 3,479 states that the search relaxed fully, of which 1,845 lie within 30 meV/atom of the lowest. The lowest, S1, has space group P1 and 31.75 Å³/atom. Only the lower starts were followed to the end, so high states are under-counted. A framework's colour marks any state that loosely matches its geometry, in a cell of any size.

## The low-lying structures

S1, with 42 atoms in the cell that was calculated:
P1; a 4.439, b 13.412, c 22.848, α 101.4, β 90.6, γ 90.0
Sr 0.699 0.072 0.215
Sr 0.702 0.405 0.214
Sr 0.708 0.739 0.214
Sn 0.191 0.182 0.048
Sn 0.190 0.421 0.763
Sn 0.691 0.301 0.905
Sn 0.190 0.516 0.048
Sn 0.189 0.755 0.764
Sn 0.689 0.635 0.906
Sn 0.190 0.849 0.048
Sn 0.190 0.088 0.762
Sn 0.688 0.969 0.906
Te 0.703 0.253 0.757
Te 0.199 0.225 0.175
Te 0.653 0.162 0.487
Te 0.199 0.466 0.897
Te 0.185 0.114 0.336
Te 0.727 0.204 0.614
Te 0.695 0.014 0.040
Te 0.160 0.368 0.613
Te 0.731 0.278 0.336
Te 0.698 0.587 0.758
Te 0.202 0.559 0.175
Te 0.652 0.499 0.489
Te 0.199 0.800 0.898
Te 0.197 0.443 0.335
Te 0.660 0.544 0.617
Te 0.695 0.347 0.040
Te 0.227 0.705 0.615
Te 0.676 0.613 0.334
Te 0.698 0.919 0.758
Te 0.202 0.893 0.176
Te 0.650 0.827 0.489
Te 0.199 0.133 0.897
Te 0.234 0.780 0.335
Te 0.663 0.869 0.617
Te 0.695 0.680 0.040
Te 0.160 0.041 0.612
Te 0.701 0.946 0.335
Pb 0.129 0.324 0.467
Pb 0.114 0.651 0.454
Pb 0.123 0.984 0.463
Sr has 8 or 9 Te at 3.25–3.91 Å (uncounted ones from 3.91); Sn has 6 Te at 2.86–3.38 Å; Pb has 8 or 9 Te at 3.11–3.70 Å; Te–Te contacts of 2.86–3.16 Å.
Volume 31.75 Å³/atom. Energy 0.0 meV/atom.
By those neighbours, the Sr polyhedra share corners and faces with one another and form sheets; the Sn polyhedra share corners and edges with one another and form sheets; the Pb polyhedra share corners, edges and faces with one another and form sheets. All the bonds between cations and anions together form isolated groups and a three-dimensional network.

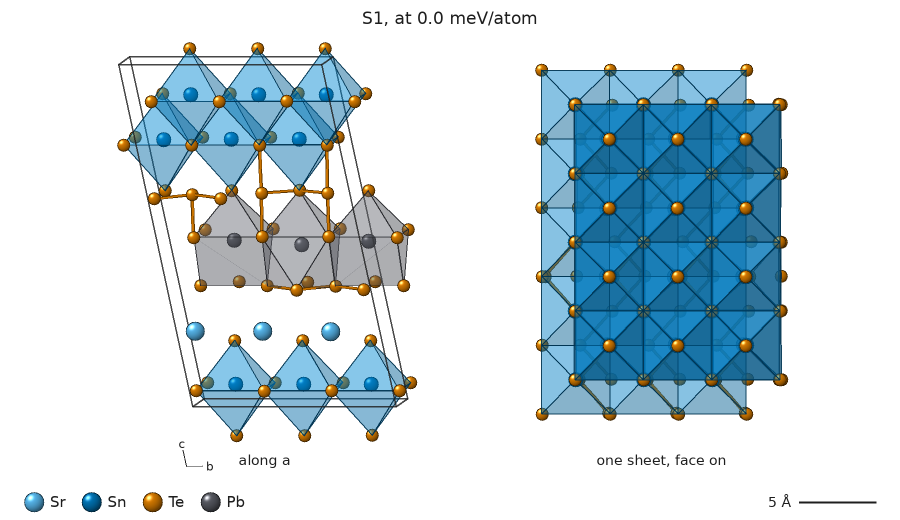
S1, at 0.0 meV/atom, seen along a (left) and as one sheet, face on (right), with its conventional cell outlined. Polyhedra are drawn round Sn and Pb, and the bonds of Sr are left out.

S2, with 42 atoms in the cell that was calculated:
P1; a 4.445, b 13.422, c 22.804, α 101.4, β 90.6, γ 90.1
Sr 0.161 0.896 0.452
Sr 0.158 0.564 0.453
Sr 0.148 0.230 0.455
Sn 0.199 0.762 0.047
Sn 0.174 0.001 0.764
Sn 0.693 0.880 0.906
Sn 0.198 0.426 0.047
Sn 0.174 0.667 0.761
Sn 0.696 0.547 0.905
Sn 0.197 0.094 0.047
Sn 0.173 0.333 0.762
Sn 0.693 0.214 0.907
Te 0.665 0.835 0.760
Te 0.240 0.807 0.176
Te 0.656 0.075 0.490
Te 0.180 0.714 0.900
Te 0.119 0.689 0.331
Te 0.641 0.788 0.617
Te 0.697 0.594 0.046
Te 0.212 0.951 0.616
Te 0.677 0.854 0.333
Te 0.670 0.502 0.762
Te 0.240 0.469 0.176
Te 0.660 0.742 0.490
Te 0.180 0.381 0.900
Te 0.186 0.355 0.336
Te 0.713 0.451 0.616
Te 0.696 0.260 0.044
Te 0.145 0.616 0.617
Te 0.672 0.526 0.334
Te 0.665 0.168 0.761
Te 0.242 0.139 0.176
Te 0.656 0.410 0.490
Te 0.180 0.047 0.900
Te 0.176 0.025 0.335
Te 0.644 0.116 0.617
Te 0.696 0.927 0.044
Te 0.142 0.287 0.617
Te 0.621 0.190 0.335
Pb 0.786 0.645 0.196
Pb 0.798 0.316 0.211
Pb 0.797 0.984 0.209
Sr has 9 Te at 3.23–3.68 Å; Sn has 6 Te at 2.89–3.31 Å; Pb has 6 or 7 Te at 3.06–3.66 Å (uncounted ones from 3.72); Te–Te contacts of 2.83–3.19 Å.
Volume 31.75 Å³/atom. Energy +0.1 meV/atom.
By those neighbours, the Sr polyhedra share corners and faces with one another and form sheets; the Sn polyhedra share corners and edges with one another and form sheets; the Pb polyhedra share corners, edges and faces with one another and form sheets. All the bonds between cations and anions together form isolated groups and a three-dimensional network.

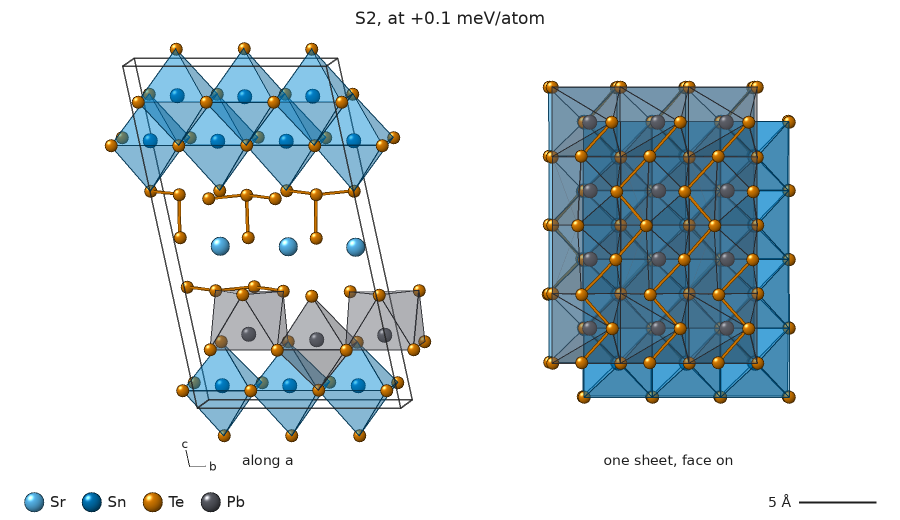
S2, at +0.1 meV/atom, seen along a (left) and as one sheet, face on (right), with its conventional cell outlined. Polyhedra are drawn round Sn and Pb, and the bonds of Sr are left out.

S3, with 42 atoms in the cell that was calculated:
P1; a 4.438, b 13.447, c 22.796, α 101.6, β 90.5, γ 90.0
Sr 0.162 0.895 0.453
Sr 0.159 0.563 0.454
Sr 0.150 0.228 0.456
Sn 0.180 0.774 0.048
Sn 0.166 0.003 0.766
Sn 0.675 0.890 0.908
Sn 0.180 0.438 0.049
Sn 0.165 0.670 0.763
Sn 0.678 0.556 0.906
Sn 0.179 0.107 0.050
Sn 0.167 0.335 0.764
Sn 0.675 0.224 0.909
Te 0.662 0.831 0.762
Te 0.202 0.825 0.177
Te 0.657 0.074 0.492
Te 0.172 0.714 0.901
Te 0.121 0.691 0.333
Te 0.640 0.788 0.618
Te 0.680 0.603 0.048
Te 0.211 0.952 0.618
Te 0.679 0.855 0.334
Te 0.668 0.498 0.764
Te 0.206 0.487 0.179
Te 0.661 0.742 0.491
Te 0.172 0.381 0.902
Te 0.189 0.355 0.337
Te 0.713 0.452 0.618
Te 0.680 0.269 0.047
Te 0.144 0.616 0.618
Te 0.667 0.528 0.336
Te 0.663 0.164 0.763
Te 0.206 0.157 0.179
Te 0.657 0.409 0.492
Te 0.172 0.047 0.902
Te 0.162 0.024 0.336
Te 0.642 0.116 0.619
Te 0.680 0.936 0.046
Te 0.140 0.288 0.619
Te 0.623 0.192 0.337
Pb 0.725 0.674 0.197
Pb 0.735 0.347 0.213
Pb 0.736 0.013 0.210
Sr has 9 Te at 3.23–3.68 Å; Sn has 6 Te at 2.88–3.31 Å; Pb has 6 or 7 Te at 3.02–3.56 Å; Te–Te contacts of 2.82–3.15 Å.
Volume 31.72 Å³/atom. Energy +0.4 meV/atom.
By those neighbours, the Sr polyhedra share corners and faces with one another and form sheets; the Sn polyhedra share corners and edges with one another and form sheets; the Pb polyhedra share corners and edges with one another and form sheets. All the bonds between cations and anions together form isolated groups and a three-dimensional network.

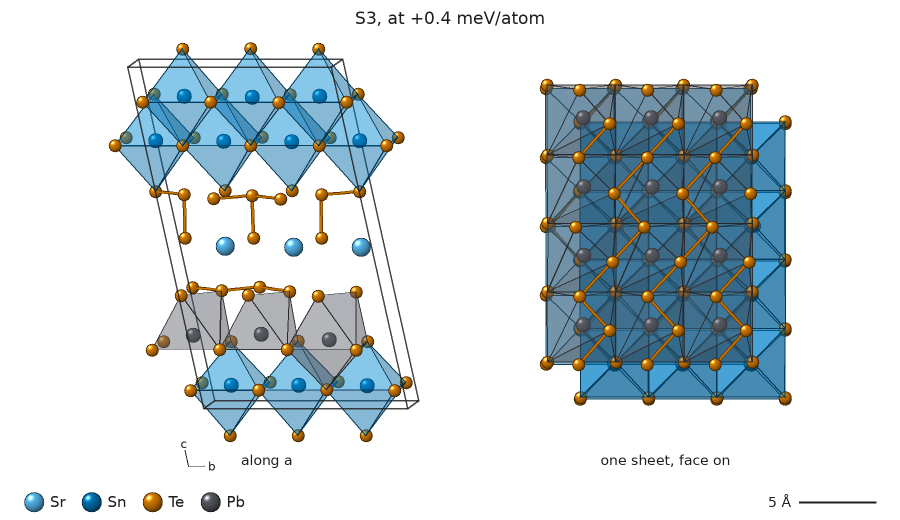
S3, at +0.4 meV/atom, seen along a (left) and as one sheet, face on (right), with its conventional cell outlined. Polyhedra are drawn round Sn and Pb, and the bonds of Sr are left out.

S4, with 42 atoms in the cell that was calculated:
P1; a 4.453, b 13.431, c 22.752, α 78.7, β 89.4, γ 90.0
Sr 0.440 0.892 0.550
Sr 0.442 0.561 0.549
Sr 0.429 0.226 0.546
Sn 0.481 0.761 0.953
Sn 0.461 0.997 0.236
Sn 0.976 0.879 0.094
Sn 0.071 0.639 0.810
Sn 0.481 0.423 0.953
Sn 0.462 0.664 0.239
Sn 0.479 0.092 0.953
Sn 0.461 0.328 0.239
Sn 0.976 0.210 0.094
Te 0.957 0.829 0.240
Te 0.517 0.800 0.823
Te 0.937 0.071 0.511
Te 0.467 0.713 0.101
Te 0.395 0.685 0.672
Te 0.968 0.783 0.384
Te 0.981 0.592 0.951
Te 0.398 0.947 0.384
Te 0.955 0.850 0.668
Te 0.952 0.495 0.241
Te 0.517 0.469 0.823
Te 0.942 0.739 0.511
Te 0.468 0.371 0.101
Te 0.457 0.352 0.666
Te 0.898 0.447 0.386
Te 0.978 0.257 0.955
Te 0.470 0.612 0.385
Te 0.957 0.523 0.668
Te 0.957 0.162 0.240
Te 0.521 0.134 0.824
Te 0.936 0.406 0.512
Te 0.467 0.042 0.100
Te 0.463 0.023 0.666
Te 0.972 0.111 0.384
Te 0.978 0.924 0.955
Te 0.468 0.284 0.384
Te 0.898 0.187 0.666
Pb 0.974 0.544 0.097
Pb 0.077 0.312 0.792
Pb 0.078 0.978 0.791
Sr has 9 Te at 3.24–3.70 Å; Sn has 6 Te at 2.88–3.40 Å; Pb has 6 or 8 Te at 3.07–3.68 Å (uncounted ones from 3.68); Te–Te contacts of 2.82–3.19 Å.
Volume 31.77 Å³/atom. Energy +0.5 meV/atom.
By those neighbours, the Sr polyhedra share corners and faces with one another and form sheets; the Sn polyhedra share corners and edges with one another and form sheets; the Pb polyhedra share corners and edges with one another and form chains. All the bonds between cations and anions together form isolated groups and a three-dimensional network.

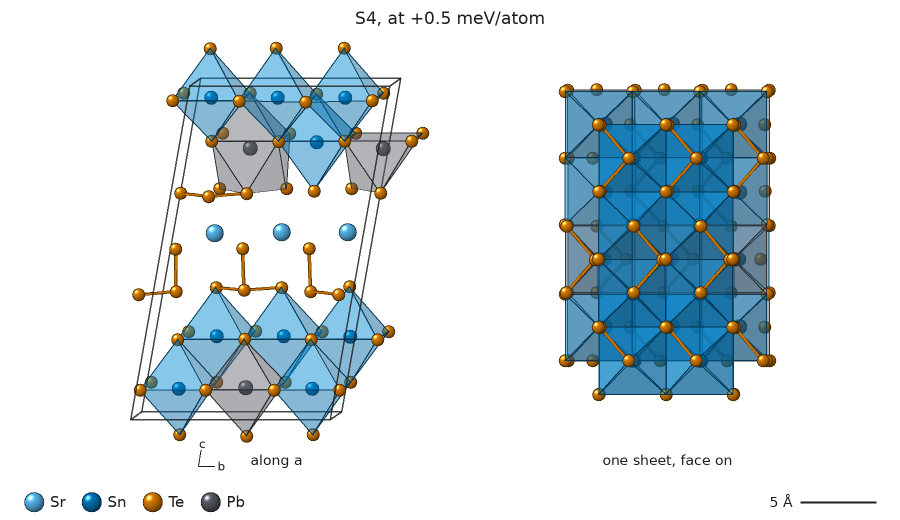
S4, at +0.5 meV/atom, seen along a (left) and as one sheet, face on (right), with its conventional cell outlined. Polyhedra are drawn round Sn and Pb, and the bonds of Sr are left out.

S5, with 42 atoms in the cell that was calculated:
P1; a 4.452, b 13.438, c 22.744, α 78.6, β 89.3, γ 90.0
Sr 0.036 0.892 0.551
Sr 0.038 0.561 0.549
Sr 0.026 0.226 0.547
Sn 0.079 0.092 0.953
Sn 0.059 0.329 0.239
Sn 0.573 0.213 0.094
Sn 0.667 0.638 0.812
Sn 0.081 0.760 0.953
Sn 0.058 0.998 0.237
Sn 0.081 0.423 0.953
Sn 0.059 0.664 0.239
Sn 0.572 0.542 0.098
Te 0.558 0.162 0.240
Te 0.115 0.799 0.823
Te 0.534 0.071 0.511
Te 0.066 0.047 0.101
Te 0.989 0.685 0.672
Te 0.566 0.784 0.386
Te 0.577 0.926 0.952
Te 0.995 0.948 0.385
Te 0.550 0.850 0.669
Te 0.557 0.829 0.241
Te 0.115 0.470 0.824
Te 0.539 0.739 0.512
Te 0.067 0.704 0.101
Te 0.056 0.352 0.666
Te 0.496 0.448 0.385
Te 0.580 0.592 0.954
Te 0.068 0.612 0.385
Te 0.551 0.524 0.668
Te 0.553 0.496 0.239
Te 0.118 0.136 0.824
Te 0.533 0.407 0.511
Te 0.066 0.376 0.101
Te 0.056 0.023 0.667
Te 0.569 0.112 0.384
Te 0.577 0.257 0.956
Te 0.066 0.284 0.384
Te 0.494 0.187 0.666
Pb 0.573 0.878 0.095
Pb 0.674 0.314 0.791
Pb 0.673 0.977 0.795
Sr has 9 Te at 3.24–3.70 Å; Sn has 6 Te at 2.88–3.41 Å; Pb has 6 or 7 Te at 3.07–3.68 Å (uncounted ones from 3.69); Te–Te contacts of 2.82–3.19 Å.
Volume 31.76 Å³/atom. Energy +0.6 meV/atom.
By those neighbours, the Sr polyhedra share corners and faces with one another and form sheets; the Sn polyhedra share corners and edges with one another and form sheets; the Pb polyhedra share corners and edges with one another and form chains. All the bonds between cations and anions together form isolated groups and a three-dimensional network.

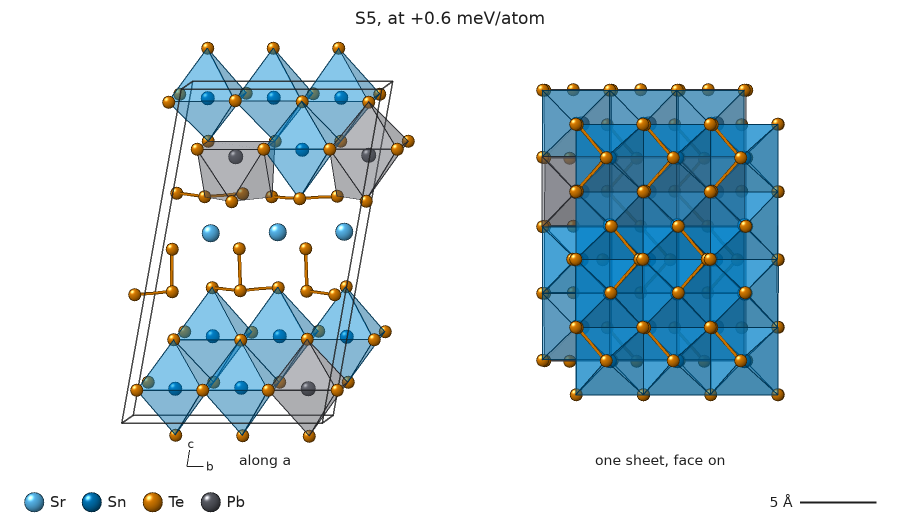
S5, at +0.6 meV/atom, seen along a (left) and as one sheet, face on (right), with its conventional cell outlined. Polyhedra are drawn round Sn and Pb, and the bonds of Sr are left out.

S6, with 42 atoms in the cell that was calculated:
P1; a 4.417, b 13.519, c 23.459, α 106.4, β 95.4, γ 90.0
Sr 0.084 0.856 0.452
Sr 0.085 0.523 0.454
Sr 0.075 0.189 0.455
Sn 0.377 0.800 0.046
Sn 0.236 0.007 0.764
Sn 0.806 0.902 0.906
Sn 0.377 0.467 0.046
Sn 0.236 0.672 0.761
Sn 0.809 0.569 0.906
Sn 0.378 0.135 0.047
Sn 0.232 0.339 0.761
Sn 0.807 0.236 0.907
Te 0.733 0.847 0.761
Te 0.439 0.853 0.175
Te 0.598 0.040 0.490
Te 0.303 0.743 0.899
Te 0.969 0.634 0.334
Te 0.637 0.773 0.617
Te 0.876 0.638 0.044
Te 0.211 0.937 0.616
Te 0.534 0.800 0.334
Te 0.738 0.513 0.761
Te 0.444 0.519 0.175
Te 0.601 0.708 0.490
Te 0.303 0.409 0.899
Te 0.050 0.296 0.336
Te 0.710 0.437 0.616
Te 0.875 0.304 0.043
Te 0.141 0.600 0.616
Te 0.537 0.469 0.335
Te 0.731 0.180 0.760
Te 0.444 0.188 0.176
Te 0.599 0.374 0.490
Te 0.304 0.076 0.900
Te 0.039 0.970 0.334
Te 0.642 0.101 0.617
Te 0.876 0.971 0.044
Te 0.138 0.273 0.616
Te 0.491 0.134 0.335
Pb 0.962 0.682 0.205
Pb 0.960 0.351 0.210
Pb 0.952 0.015 0.204
Sr has 9 Te at 3.23–3.68 Å; Sn has 6 Te at 2.89–3.31 Å; Pb has 6 Te at 3.05–3.64 Å (uncounted ones from 3.67); Te–Te contacts of 2.83–3.19 Å.
Volume 31.83 Å³/atom. Energy +0.6 meV/atom.
By those neighbours, the Sr polyhedra share corners and faces with one another and form sheets; the Sn polyhedra share corners and edges with one another and form sheets; the Pb polyhedra share corners and edges with one another and form sheets. All the bonds between cations and anions together form isolated groups and a three-dimensional network.

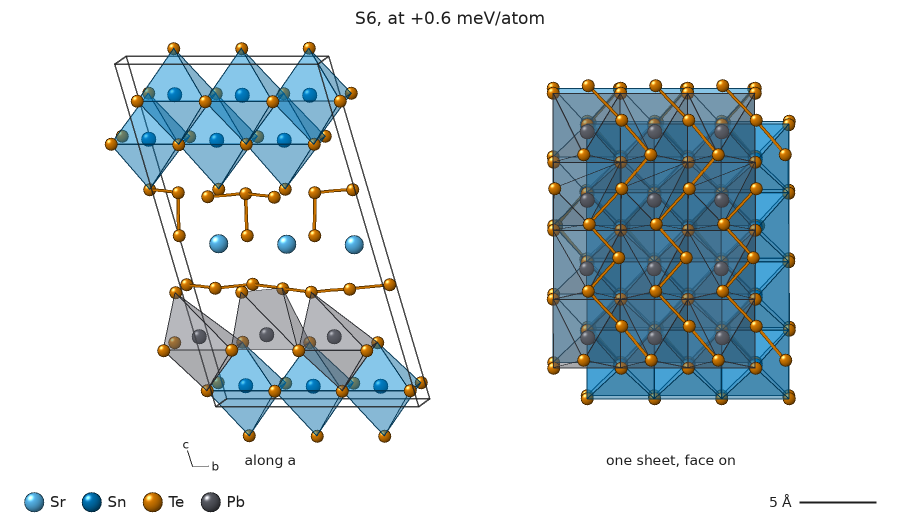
S6, at +0.6 meV/atom, seen along a (left) and as one sheet, face on (right), with its conventional cell outlined. Polyhedra are drawn round Sn and Pb, and the bonds of Sr are left out.

S7, with 42 atoms in the cell that was calculated:
P1; a 4.453, b 13.445, c 22.735, α 78.7, β 89.4, γ 90.0
Sr 0.840 0.773 0.453
Sr 0.841 0.103 0.454
Sr 0.854 0.439 0.457
Sn 0.797 0.239 0.052
Sn 0.824 0.000 0.764
Sn 0.301 0.120 0.905
Sn 0.800 0.571 0.051
Sn 0.306 0.452 0.910
Sn 0.798 0.903 0.050
Sn 0.823 0.670 0.767
Sn 0.305 0.786 0.909
Sn 0.214 0.025 0.192
Te 0.325 0.165 0.766
Te 0.765 0.194 0.182
Te 0.345 0.594 0.492
Te 0.819 0.290 0.906
Te 0.890 0.979 0.332
Te 0.357 0.881 0.619
Te 0.304 0.407 0.049
Te 0.785 0.718 0.619
Te 0.326 0.815 0.335
Te 0.329 0.510 0.765
Te 0.761 0.529 0.180
Te 0.340 0.925 0.493
Te 0.819 0.624 0.904
Te 0.818 0.313 0.338
Te 0.282 0.217 0.618
Te 0.303 0.740 0.048
Te 0.855 0.053 0.619
Te 0.327 0.141 0.336
Te 0.330 0.838 0.764
Te 0.766 0.864 0.180
Te 0.345 0.258 0.492
Te 0.818 0.958 0.903
Te 0.825 0.642 0.337
Te 0.357 0.554 0.619
Te 0.301 0.073 0.050
Te 0.857 0.382 0.617
Te 0.385 0.478 0.337
Pb 0.205 0.350 0.213
Pb 0.823 0.338 0.764
Pb 0.205 0.686 0.211
Sr has 9 Te at 3.24–3.70 Å; Sn has 6 Te at 2.88–3.43 Å; Pb has 6 or 7 Te at 3.06–3.64 Å (uncounted ones from 3.68); Te–Te contacts of 2.81–2.95 Å.
Volume 31.78 Å³/atom. Energy +0.6 meV/atom.
By those neighbours, the Sr polyhedra share corners and faces with one another and form sheets; the Sn polyhedra share corners and edges with one another and form sheets; the Pb polyhedra share corners and edges with one another and form chains. All the bonds between cations and anions together form isolated groups and a three-dimensional network.

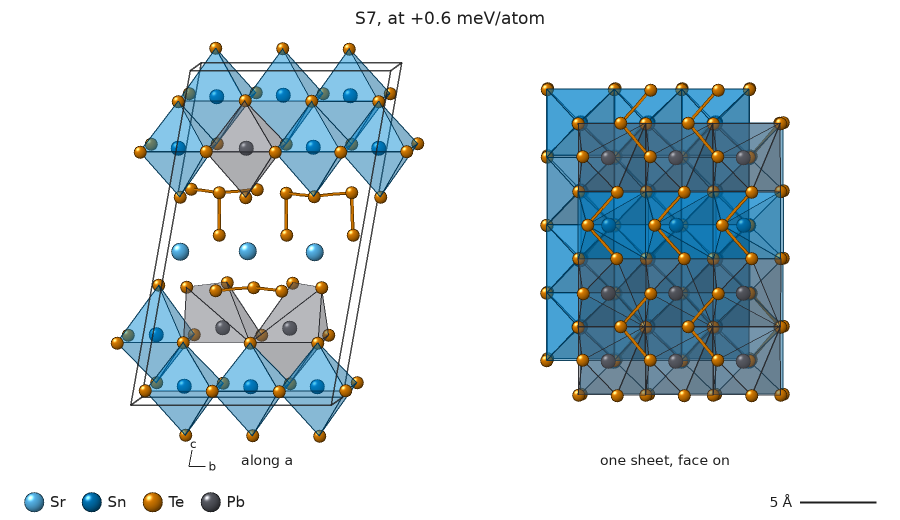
S7, at +0.6 meV/atom, seen along a (left) and as one sheet, face on (right), with its conventional cell outlined. Polyhedra are drawn round Sn and Pb, and the bonds of Sr are left out.

S8, with 42 atoms in the cell that was calculated:
P1; a 4.445, b 13.451, c 22.786, α 101.9, β 90.2, γ 90.1
Sr 0.523 0.901 0.453
Sr 0.515 0.565 0.455
Sr 0.527 0.232 0.452
Sn 0.529 0.777 0.051
Sn 0.523 0.010 0.763
Sn 0.527 0.445 0.050
Sn 0.524 0.675 0.764
Sn 0.027 0.560 0.909
Sn 0.528 0.114 0.049
Sn 0.525 0.343 0.766
Sn 0.027 0.229 0.908
Sn 0.035 0.017 0.191
Te 0.030 0.839 0.762
Te 0.538 0.832 0.180
Te 0.025 0.080 0.491
Te 0.528 0.718 0.902
Te 0.556 0.691 0.336
Te 0.075 0.790 0.616
Te 0.029 0.608 0.048
Te 0.507 0.955 0.618
Te 0.029 0.865 0.335
Te 0.025 0.505 0.763
Te 0.535 0.498 0.179
Te 0.021 0.746 0.490
Te 0.528 0.389 0.902
Te 0.517 0.359 0.335
Te 0.005 0.455 0.618
Te 0.030 0.275 0.048
Te 0.501 0.627 0.618
Te 0.992 0.528 0.336
Te 0.024 0.173 0.762
Te 0.533 0.162 0.179
Te 0.021 0.412 0.492
Te 0.528 0.060 0.901
Te 0.488 0.029 0.332
Te 0.000 0.127 0.618
Te 0.030 0.943 0.051
Te 0.574 0.290 0.618
Te 0.045 0.191 0.333
Pb 0.029 0.894 0.905
Pb 0.043 0.694 0.210
Pb 0.039 0.358 0.208
Sr has 9 Te at 3.23–3.70 Å; Sn has 6 Te at 2.88–3.57 Å; Pb has 6 to 8 Te at 3.05–3.65 Å (uncounted ones from 3.72); Te–Te contacts of 2.81–3.18 Å.
Volume 31.74 Å³/atom. Energy +0.8 meV/atom.
By those neighbours, the Sr polyhedra share corners and faces with one another and form sheets; the Sn polyhedra share corners and edges with one another and form sheets; the Pb polyhedra share corners, edges and faces with one another and form chains. All the bonds between cations and anions together form isolated groups and a three-dimensional network.

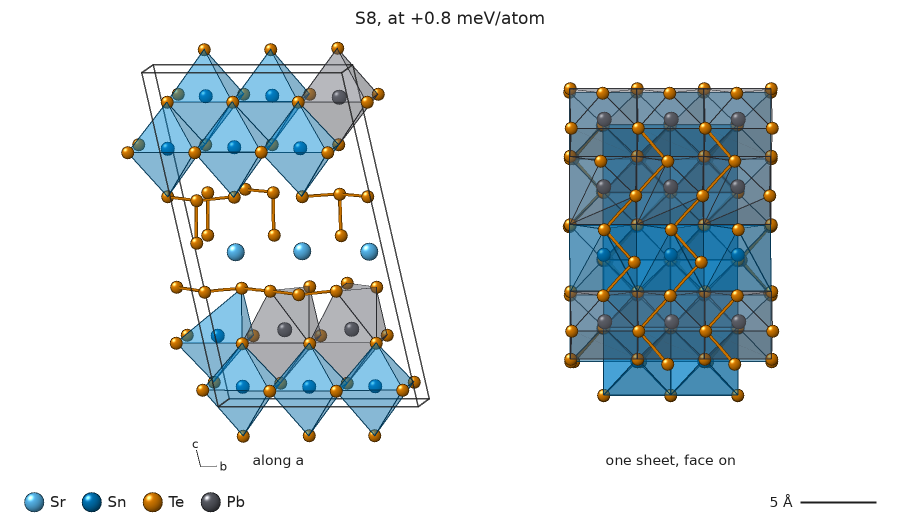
S8, at +0.8 meV/atom, seen along a (left) and as one sheet, face on (right), with its conventional cell outlined. Polyhedra are drawn round Sn and Pb, and the bonds of Sr are left out.

S9, with 42 atoms in the cell that was calculated:
P1; a 4.451, b 13.445, c 22.744, α 78.5, β 89.4, γ 90.0
Sr 0.441 0.317 0.549
Sr 0.452 0.984 0.550
Sr 0.452 0.651 0.550
Sn 0.497 0.849 0.953
Sn 0.475 0.419 0.237
Sn 0.993 0.966 0.096
Sn 0.083 0.729 0.812
Sn 0.496 0.511 0.953
Sn 0.474 0.089 0.241
Sn 0.992 0.633 0.099
Sn 0.494 0.179 0.955
Sn 0.990 0.299 0.095
Te 0.972 0.256 0.240
Te 0.531 0.890 0.823
Te 0.948 0.497 0.513
Te 0.482 0.803 0.099
Te 0.967 0.614 0.669
Te 0.940 0.208 0.385
Te 0.995 0.682 0.954
Te 0.510 0.373 0.385
Te 0.405 0.776 0.673
Te 0.977 0.928 0.241
Te 0.531 0.560 0.824
Te 0.948 0.163 0.512
Te 0.482 0.469 0.100
Te 0.909 0.277 0.668
Te 0.006 0.873 0.387
Te 0.993 0.347 0.956
Te 0.434 0.036 0.386
Te 0.472 0.442 0.667
Te 0.973 0.584 0.239
Te 0.534 0.225 0.825
Te 0.954 0.830 0.513
Te 0.481 0.135 0.102
Te 0.967 0.941 0.669
Te 0.934 0.536 0.386
Te 0.993 0.015 0.956
Te 0.436 0.708 0.388
Te 0.471 0.113 0.668
Pb 0.091 0.402 0.793
Pb 0.474 0.754 0.242
Pb 0.090 0.068 0.794
Sr has 9 Te at 3.25–3.66 Å; Sn has 6 Te at 2.89–3.42 Å; Pb has 6 to 8 Te at 3.07–3.67 Å (uncounted ones from 3.69); Te–Te contacts of 2.81–3.19 Å.
Volume 31.76 Å³/atom. Energy +0.9 meV/atom.
By those neighbours, the Sr polyhedra share corners and faces with one another and form sheets; the Sn polyhedra share corners and edges with one another and form sheets; the Pb polyhedra share corners and edges with one another and form chains. All the bonds between cations and anions together form isolated groups and a three-dimensional network.

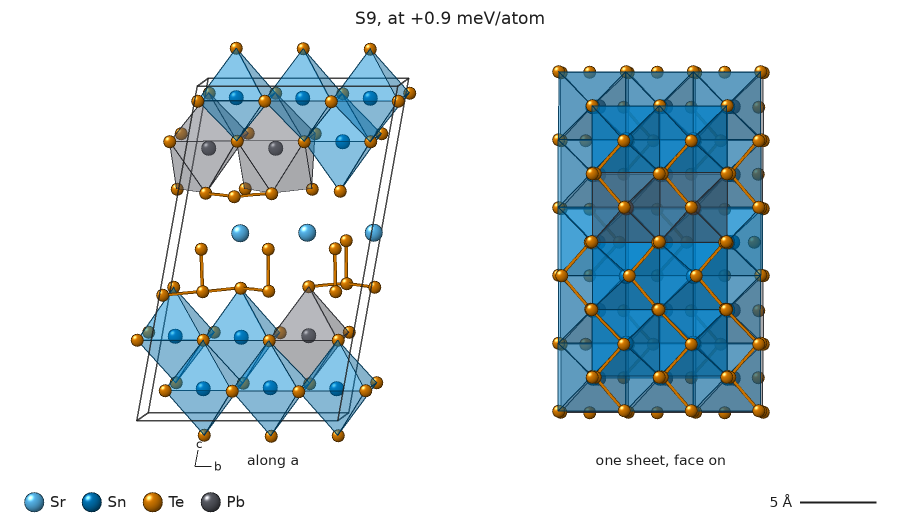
S9, at +0.9 meV/atom, seen along a (left) and as one sheet, face on (right), with its conventional cell outlined. Polyhedra are drawn round Sn and Pb, and the bonds of Sr are left out.

S10, with 42 atoms in the cell that was calculated:
P1; a 4.441, b 13.483, c 22.762, α 101.9, β 90.1, γ 90.1
Sr 0.524 0.892 0.454
Sr 0.520 0.561 0.455
Sr 0.511 0.224 0.456
Sn 0.524 0.776 0.050
Sn 0.523 0.000 0.767
Sn 0.023 0.890 0.909
Sn 0.030 0.675 0.190
Sn 0.524 0.440 0.053
Sn 0.521 0.670 0.764
Sn 0.027 0.556 0.904
Sn 0.523 0.108 0.051
Sn 0.023 0.225 0.910
Te 0.022 0.830 0.765
Te 0.529 0.821 0.180
Te 0.017 0.071 0.493
Te 0.525 0.712 0.903
Te 0.483 0.689 0.334
Te 0.995 0.787 0.619
Te 0.026 0.603 0.051
Te 0.571 0.949 0.619
Te 0.040 0.851 0.334
Te 0.026 0.502 0.766
Te 0.533 0.493 0.183
Te 0.021 0.739 0.493
Te 0.524 0.381 0.906
Te 0.553 0.351 0.337
Te 0.075 0.449 0.617
Te 0.025 0.268 0.050
Te 0.502 0.614 0.619
Te 0.026 0.525 0.337
Te 0.023 0.158 0.765
Te 0.530 0.158 0.181
Te 0.017 0.405 0.491
Te 0.525 0.046 0.904
Te 0.513 0.019 0.336
Te 0.000 0.113 0.619
Te 0.026 0.936 0.049
Te 0.496 0.285 0.617
Te 0.987 0.188 0.337
Pb 0.037 0.353 0.212
Pb 0.523 0.333 0.764
Pb 0.033 0.017 0.208
Sr has 9 Te at 3.24–3.70 Å; Sn has 5 or 6 Te at 2.88–3.31 Å; Pb has 6 to 8 Te at 3.05–3.66 Å (uncounted ones from 3.73); Te–Te contacts of 2.81–3.15 Å.
Volume 31.76 Å³/atom. Energy +0.9 meV/atom.
By those neighbours, the Sr polyhedra share corners and faces with one another and form sheets; the Sn polyhedra share corners and edges with one another and form sheets; the Pb polyhedra share corners, edges and faces with one another and form chains. All the bonds between cations and anions together form isolated groups and a three-dimensional network.

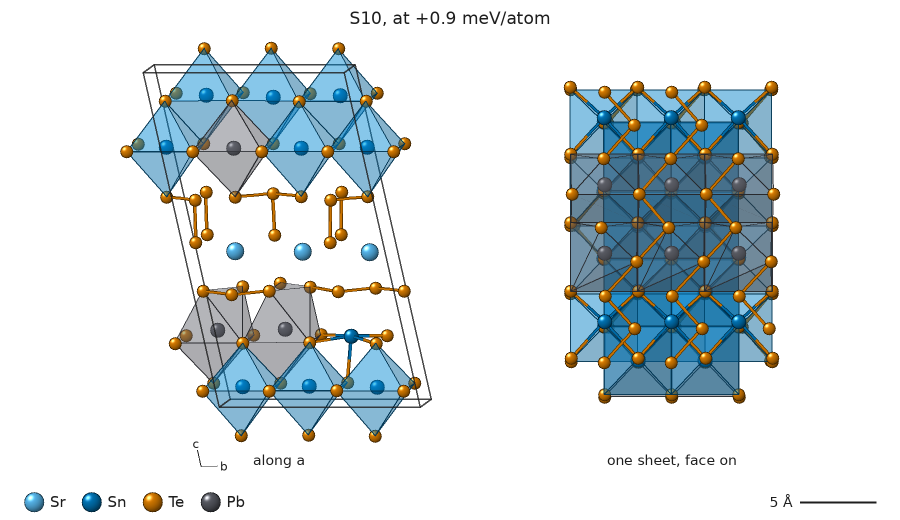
S10, at +0.9 meV/atom, seen along a (left) and as one sheet, face on (right), with its conventional cell outlined. Polyhedra are drawn round Sn and Pb where four to nine neighbours enclose it, and the bonds of Sr are left out.

S11, with 42 atoms in the cell that was calculated:
P1; a 4.452, b 13.427, c 22.770, α 101.4, β 90.7, γ 90.1
Sr 0.170 0.896 0.453
Sr 0.166 0.565 0.454
Sr 0.156 0.229 0.455
Sn 0.197 0.764 0.049
Sn 0.181 0.001 0.766
Sn 0.694 0.884 0.909
Sn 0.197 0.427 0.049
Sn 0.181 0.668 0.763
Sn 0.195 0.095 0.050
Sn 0.180 0.333 0.764
Sn 0.693 0.214 0.909
Sn 0.822 0.985 0.210
Te 0.677 0.834 0.762
Te 0.243 0.812 0.179
Te 0.665 0.075 0.491
Te 0.189 0.719 0.901
Te 0.127 0.691 0.333
Te 0.650 0.788 0.618
Te 0.697 0.597 0.050
Te 0.223 0.951 0.618
Te 0.688 0.854 0.334
Te 0.682 0.500 0.762
Te 0.244 0.470 0.179
Te 0.669 0.743 0.491
Te 0.189 0.375 0.901
Te 0.198 0.355 0.337
Te 0.723 0.451 0.617
Te 0.697 0.262 0.047
Te 0.154 0.616 0.618
Te 0.675 0.526 0.335
Te 0.677 0.167 0.762
Te 0.245 0.137 0.179
Te 0.665 0.409 0.491
Te 0.189 0.047 0.902
Te 0.175 0.024 0.334
Te 0.654 0.116 0.618
Te 0.698 0.929 0.047
Te 0.150 0.288 0.618
Te 0.627 0.190 0.335
Pb 0.792 0.647 0.197
Pb 0.695 0.548 0.906
Pb 0.805 0.316 0.212
Sr has 9 Te at 3.24–3.68 Å; Sn has 5 or 6 Te at 2.89–3.44 Å; Pb has 6 or 7 Te at 3.05–3.65 Å (uncounted ones from 3.71); Te–Te contacts of 2.82–3.15 Å.
Volume 31.76 Å³/atom. Energy +0.9 meV/atom.
By those neighbours, the Sr polyhedra share corners and faces with one another and form sheets; the Sn polyhedra share corners and edges with one another and form sheets; the Pb polyhedra share corners and edges with one another and form chains. All the bonds between cations and anions together form isolated groups and a three-dimensional network.

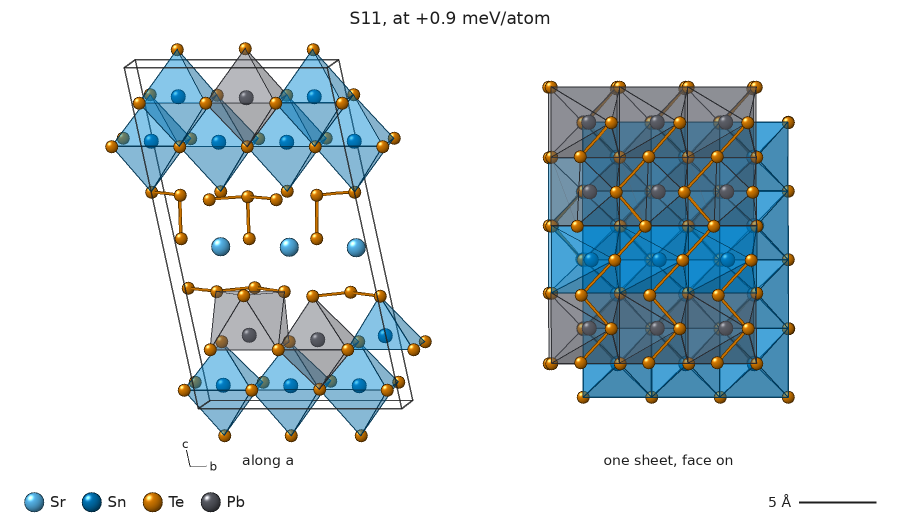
S11, at +0.9 meV/atom, seen along a (left) and as one sheet, face on (right), with its conventional cell outlined. Polyhedra are drawn round Sn and Pb, and the bonds of Sr are left out.

S12, with 42 atoms in the cell that was calculated:
P1; a 4.447, b 13.448, c 22.684, α 79.2, β 89.9, γ 89.9
Sr 0.470 0.909 0.548
Sr 0.476 0.578 0.546
Sr 0.465 0.244 0.545
Sn 0.474 0.764 0.949
Sn 0.475 0.009 0.234
Sn 0.975 0.620 0.811
Sn 0.474 0.426 0.951
Sn 0.475 0.675 0.236
Sn 0.972 0.548 0.096
Sn 0.474 0.097 0.949
Sn 0.476 0.340 0.236
Sn 0.975 0.220 0.092
Te 0.980 0.843 0.238
Te 0.479 0.795 0.820
Te 0.968 0.088 0.509
Te 0.477 0.715 0.097
Te 0.445 0.700 0.667
Te 0.995 0.798 0.383
Te 0.976 0.598 0.950
Te 0.423 0.962 0.382
Te 0.972 0.867 0.666
Te 0.976 0.510 0.236
Te 0.476 0.466 0.821
Te 0.973 0.756 0.509
Te 0.477 0.387 0.098
Te 0.459 0.374 0.663
Te 0.921 0.462 0.383
Te 0.976 0.264 0.952
Te 0.493 0.627 0.381
Te 0.996 0.539 0.666
Te 0.980 0.176 0.237
Te 0.475 0.133 0.820
Te 0.970 0.423 0.509
Te 0.477 0.058 0.097
Te 0.505 0.038 0.666
Te 0.995 0.126 0.382
Te 0.975 0.933 0.948
Te 0.493 0.298 0.382
Te 0.944 0.202 0.664
Pb 0.976 0.884 0.092
Pb 0.976 0.292 0.790
Pb 0.981 0.955 0.795
Sr has 9 Te at 3.25–3.70 Å; Sn has 5 or 6 Te at 2.88–3.31 Å; Pb has 6 to 8 Te at 3.07–3.68 Å (uncounted ones from 3.75); Te–Te contacts of 2.81–3.16 Å.
Volume 31.72 Å³/atom. Energy +0.9 meV/atom.
By those neighbours, the Sr polyhedra share corners and faces with one another and form sheets; the Sn polyhedra share corners and edges with one another and form sheets; the Pb polyhedra share corners, edges and faces with one another and form chains. All the bonds between cations and anions together form isolated groups and a three-dimensional network.

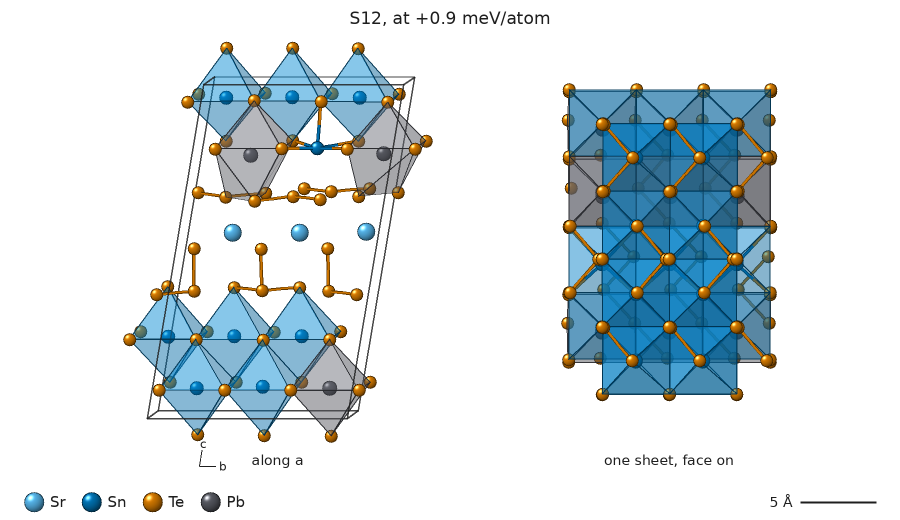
S12, at +0.9 meV/atom, seen along a (left) and as one sheet, face on (right), with its conventional cell outlined. Polyhedra are drawn round Sn and Pb where four to nine neighbours enclose it, and the bonds of Sr are left out.

S13, with 42 atoms in the cell that was calculated:
P1; a 4.443, b 13.484, c 22.744, α 101.9, β 90.2, γ 90.1
Sr 0.549 0.101 0.547
Sr 0.537 0.432 0.548
Sr 0.537 0.766 0.547
Sn 0.534 0.218 0.952
Sn 0.538 0.994 0.234
Sn 0.035 0.103 0.092
Sn 0.533 0.550 0.950
Sn 0.536 0.323 0.238
Sn 0.037 0.437 0.095
Sn 0.024 0.654 0.810
Sn 0.533 0.887 0.949
Sn 0.034 0.770 0.096
Te 0.037 0.162 0.237
Te 0.526 0.169 0.822
Te 0.042 0.921 0.510
Te 0.535 0.281 0.099
Te 0.538 0.305 0.666
Te 0.019 0.206 0.382
Te 0.032 0.390 0.951
Te 0.588 0.042 0.382
Te 0.074 0.140 0.666
Te 0.041 0.490 0.237
Te 0.528 0.508 0.820
Te 0.042 0.253 0.509
Te 0.534 0.613 0.096
Te 0.581 0.637 0.668
Te 0.089 0.542 0.385
Te 0.032 0.724 0.950
Te 0.513 0.379 0.383
Te 0.024 0.473 0.667
Te 0.038 0.834 0.235
Te 0.524 0.836 0.819
Te 0.038 0.586 0.511
Te 0.535 0.946 0.096
Te 0.512 0.975 0.665
Te 0.009 0.879 0.384
Te 0.033 0.059 0.953
Te 0.516 0.706 0.385
Te 0.030 0.800 0.665
Pb 0.021 0.315 0.801
Pb 0.539 0.658 0.239
Pb 0.017 0.976 0.789
Sr has 9 Te at 3.24–3.67 Å; Sn has 5 or 6 Te at 2.89–3.31 Å; Pb has 6 or 8 Te at 3.06–3.66 Å (uncounted ones from 3.71); Te–Te contacts of 2.81–3.19 Å.
Volume 31.75 Å³/atom. Energy +1.0 meV/atom.
By those neighbours, the Sr polyhedra share corners and faces with one another and form sheets; the Sn polyhedra share corners and edges with one another and form sheets; the Pb polyhedra share corners, edges and faces with one another and form chains. All the bonds between cations and anions together form isolated groups and a three-dimensional network.

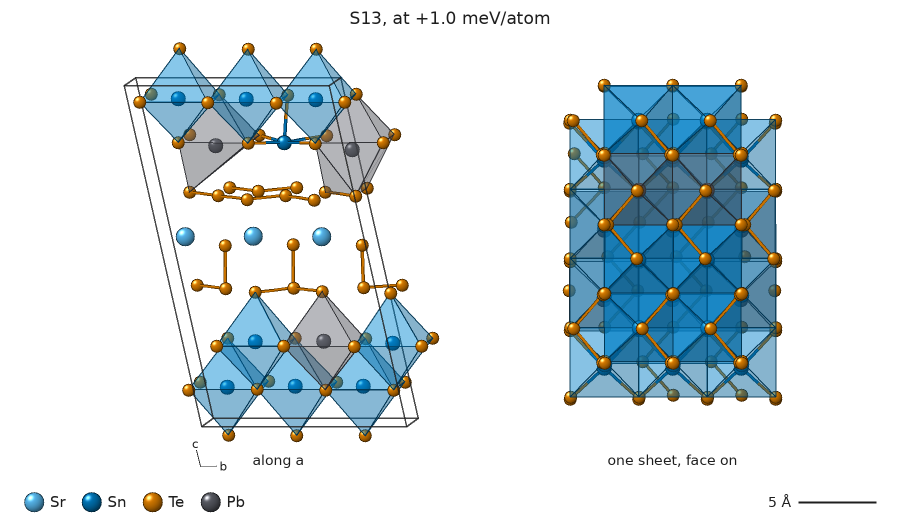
S13, at +1.0 meV/atom, seen along a (left) and as one sheet, face on (right), with its conventional cell outlined. Polyhedra are drawn round Sn and Pb where four to nine neighbours enclose it, and the bonds of Sr are left out.

S14, with 42 atoms in the cell that was calculated:
P1; a 4.446, b 13.450, c 22.753, α 78.2, β 89.7, γ 90.0
Sr 0.461 0.891 0.550
Sr 0.463 0.559 0.548
Sr 0.453 0.223 0.546
Sn 0.483 0.769 0.951
Sn 0.472 0.001 0.235
Sn 0.010 0.663 0.812
Sn 0.482 0.432 0.951
Sn 0.473 0.667 0.238
Sn 0.975 0.548 0.097
Sn 0.482 0.102 0.951
Sn 0.472 0.332 0.237
Sn 0.979 0.220 0.092
Te 0.973 0.829 0.239
Te 0.493 0.812 0.821
Te 0.958 0.070 0.510
Te 0.475 0.707 0.099
Te 0.422 0.686 0.670
Te 0.987 0.784 0.384
Te 0.982 0.598 0.952
Te 0.415 0.948 0.383
Te 0.975 0.850 0.668
Te 0.969 0.496 0.237
Te 0.496 0.484 0.821
Te 0.963 0.738 0.511
Te 0.476 0.379 0.099
Te 0.483 0.350 0.665
Te 0.915 0.448 0.384
Te 0.980 0.264 0.953
Te 0.487 0.612 0.383
Te 0.972 0.524 0.666
Te 0.973 0.162 0.238
Te 0.496 0.152 0.822
Te 0.958 0.404 0.510
Te 0.475 0.050 0.099
Te 0.466 0.019 0.667
Te 0.988 0.112 0.383
Te 0.981 0.932 0.950
Te 0.486 0.284 0.383
Te 0.925 0.185 0.666
Pb 0.978 0.884 0.094
Pb 0.018 0.343 0.789
Pb 0.016 0.004 0.799
Sr has 9 Te at 3.24–3.71 Å; Sn has 5 or 6 Te at 2.88–3.31 Å; Pb has 6 or 7 Te at 3.04–3.56 Å; Te–Te contacts of 2.81–3.15 Å.
Volume 31.71 Å³/atom. Energy +1.1 meV/atom.
By those neighbours, the Sr polyhedra share corners and faces with one another and form sheets; the Sn polyhedra share corners and edges with one another and form sheets; the Pb polyhedra share corners and edges with one another and form chains. All the bonds between cations and anions together form isolated groups and a three-dimensional network.

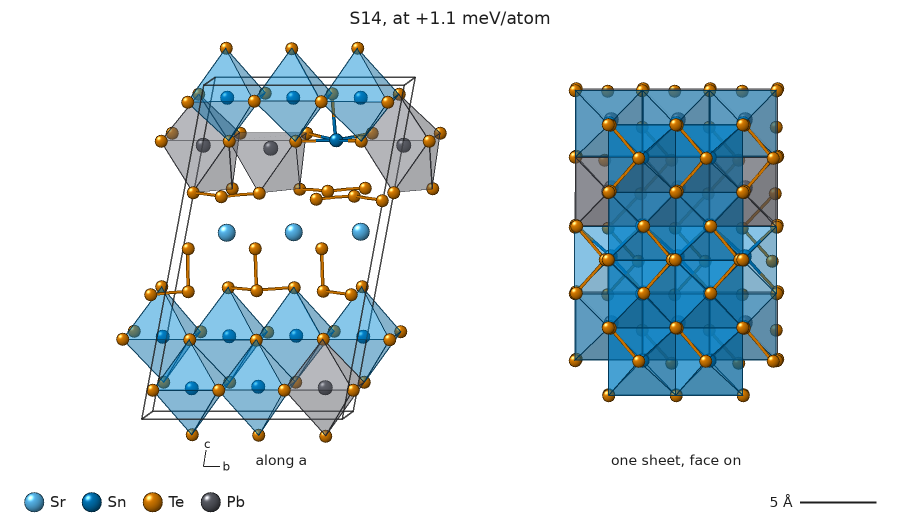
S14, at +1.1 meV/atom, seen along a (left) and as one sheet, face on (right), with its conventional cell outlined. Polyhedra are drawn round Sn and Pb where four to nine neighbours enclose it, and the bonds of Sr are left out.
